# Inelastic neutron scattering: Ba12Zr2Ti2Si3Ge3Pb2O36, polymorph F3

The nominal charges in Ba12Zr2Ti2Si3Ge3Pb2O36 are Ba +2, Zr +4, Ti +4, Si +4, Ge +4, Pb +4 and O -2.

The phonons here are calculated in the learned interatomic potential that was used for the structure search.

A neutron that creates a phonon loses that phonon's energy, so the scattering at each momentum transfer Q maps the spectrum. For one mode of angular frequency ω and eigenvector e, the strength is |Σ b·exp(−Q·U·Q/2)·(Q·e)/√m|²·(n + 1)·ħ/(2ω). Σ runs over the primitive cell's N atoms, b is the natural element's coherent scattering length in pymatgen's table, U the atom's mean square displacement, m its mass and n the mode's occupation. The dynamical matrix is taken at Q with the atoms' positions in its phases, so e already holds the phase factor through which the atoms interfere. S(Q, E) is the sum of the strengths in an energy bin, averaged over the directions of Q, and divided by N and by the bin's width. Modes under 0.1 THz are left out.

Polymorph F3 is an ensemble of orderings. This covers ordering F3-1 (P1, 60 atoms) and ordering F3-2 (P1, 60 atoms), which stand for 89% and 9% of its weight at 300 K, each for itself and for any uncalculated orderings that are assigned to it.

## Ordering F3-1

The phonons are the learned potential's, from a supercell of 3180 atoms. In each of 40 shells of Q, 0.25 1/Å thick, 100 vectors were drawn at random. The table gives S(Q, E) in thousandths of fm² per meV and atom, averaged over ranges of Q in 1/Å. Empty rows are skipped. Below the optical modes the scattering comes from few of the vectors, and is the least sure. Warming fills the low modes, but its thermal factor also weakens every one-phonon line, so the warm spectrum can lie under the cold one at high energies.

| Energy (meV) | 20 K, Q 0 to 2 | 20 K, Q 2 to 4 | 20 K, Q 4 to 6 | 20 K, Q 6 to 8 | 20 K, Q 8 to 10 | 300 K, Q 2 to 10 |
| --- | --- | --- | --- | --- | --- | --- |
| 0.0 to 2.6 | 0.1 | 2.2 | 5.3 | 9.8 | 19.9 | 62.2 |
| 2.6 to 5.2 | 1.1 | 16.3 | 44.7 | 76.5 | 116.7 | 219.5 |
| 5.2 to 7.8 | 1.7 | 21.9 | 58.5 | 104.4 | 155.5 | 233.5 |
| 7.8 to 10.4 | 1.9 | 22.9 | 62.8 | 109.8 | 167.1 | 198.4 |
| 10.4 to 13.0 | 2.0 | 21.2 | 59.2 | 102.4 | 151.0 | 150.1 |
| 13.0 to 15.7 | 2.0 | 21.0 | 58.8 | 100.3 | 148.3 | 125.9 |
| 15.7 to 18.3 | 2.1 | 20.3 | 57.1 | 96.2 | 146.4 | 108.7 |
| 18.3 to 20.9 | 2.4 | 23.3 | 62.8 | 108.3 | 160.9 | 110.4 |
| 20.9 to 23.5 | 2.4 | 21.6 | 59.4 | 100.5 | 150.0 | 94.3 |
| 23.5 to 26.1 | 2.4 | 19.8 | 52.5 | 92.4 | 134.1 | 80.2 |
| 26.1 to 28.7 | 2.0 | 16.6 | 44.0 | 74.6 | 109.2 | 61.6 |
| 28.7 to 31.3 | 2.2 | 15.5 | 40.0 | 71.1 | 102.7 | 54.2 |
| 31.3 to 33.9 | 1.9 | 13.9 | 37.6 | 62.2 | 90.5 | 47.5 |
| 33.9 to 36.5 | 1.6 | 10.2 | 27.1 | 45.8 | 66.5 | 33.8 |
| 36.5 to 39.1 | 1.2 | 7.7 | 19.7 | 33.9 | 51.4 | 24.9 |
| 39.1 to 41.7 | 1.4 | 8.6 | 22.1 | 39.6 | 56.9 | 27.6 |
| 41.7 to 44.4 | 1.3 | 7.1 | 18.8 | 32.0 | 47.0 | 21.5 |
| 44.4 to 47.0 | 1.7 | 9.6 | 24.6 | 43.7 | 63.3 | 27.9 |
| 47.0 to 49.6 | 1.5 | 7.4 | 19.6 | 33.5 | 50.0 | 21.8 |
| 49.6 to 52.2 | 1.2 | 6.1 | 14.9 | 27.2 | 40.2 | 17.2 |
| 52.2 to 54.8 | 0.8 | 4.2 | 10.1 | 17.3 | 25.0 | 11.3 |
| 54.8 to 57.4 | 0.0 | 0.0 | 0.0 | 0.0 | 0.0 | 0.0 |
| 57.4 to 60.0 | 0.3 | 2.0 | 5.7 | 9.9 | 14.8 | 6.1 |
| 60.0 to 62.6 | 0.7 | 4.1 | 11.8 | 20.3 | 31.2 | 12.3 |
| 62.6 to 65.2 | 0.4 | 2.8 | 7.9 | 12.8 | 21.0 | 8.1 |
| 65.2 to 67.8 | 0.4 | 3.3 | 9.2 | 16.0 | 23.7 | 10.0 |
| 67.8 to 70.5 | 0.1 | 0.9 | 2.4 | 4.8 | 6.4 | 2.9 |
| 70.5 to 73.1 | 0.1 | 0.9 | 2.3 | 3.8 | 6.2 | 2.6 |
| 73.1 to 75.7 | 0.1 | 0.7 | 2.0 | 3.4 | 5.3 | 2.3 |
| 75.7 to 78.3 | 0.2 | 1.2 | 3.3 | 6.0 | 8.7 | 3.8 |
| 78.3 to 80.9 | 0.3 | 2.1 | 5.4 | 10.0 | 14.9 | 6.2 |
| 80.9 to 83.5 | 0.3 | 2.0 | 4.9 | 9.6 | 14.2 | 6.0 |
| 83.5 to 86.1 | 0.2 | 1.4 | 3.4 | 5.6 | 9.2 | 3.8 |
| 86.1 to 88.7 | 0.2 | 1.1 | 2.7 | 5.4 | 8.2 | 3.3 |
| 88.7 to 91.3 | 0.1 | 0.9 | 2.3 | 4.2 | 6.0 | 2.5 |
| 91.3 to 93.9 | 0.2 | 1.1 | 2.7 | 4.9 | 7.1 | 3.1 |
| 93.9 to 96.5 | 0.4 | 2.3 | 5.1 | 10.3 | 14.5 | 6.3 |
| 96.5 to 99.2 | 0.3 | 1.5 | 3.5 | 6.4 | 9.2 | 3.9 |
| 99.2 to 101.8 | 0.2 | 0.9 | 2.3 | 4.4 | 6.1 | 2.6 |
| 101.8 to 104.4 | 0.6 | 3.2 | 7.0 | 13.6 | 20.4 | 8.1 |
| 104.4 to 107.0 | 0.2 | 0.8 | 1.8 | 3.6 | 5.4 | 2.2 |
| 107.0 to 109.6 | 0.6 | 2.1 | 5.2 | 9.6 | 14.0 | 5.5 |
| 109.6 to 112.2 | 0.2 | 1.3 | 2.6 | 5.3 | 7.7 | 3.2 |
| 112.2 to 114.8 | 0.0 | 0.1 | 0.1 | 0.3 | 0.5 | 0.2 |
| 114.8 to 117.4 | 0.1 | 1.1 | 1.4 | 4.2 | 4.4 | 2.2 |
| 117.4 to 120.0 | 0.1 | 0.6 | 1.0 | 2.5 | 2.9 | 1.1 |
| 120.0 to 122.6 | 0.1 | 1.1 | 1.9 | 4.5 | 5.2 | 2.0 |
| 122.6 to 125.2 | 0.1 | 0.7 | 1.1 | 2.8 | 3.0 | 1.4 |
| 125.2 to 127.9 | 0.0 | 0.0 | 0.0 | 0.1 | 0.2 | 0.1 |

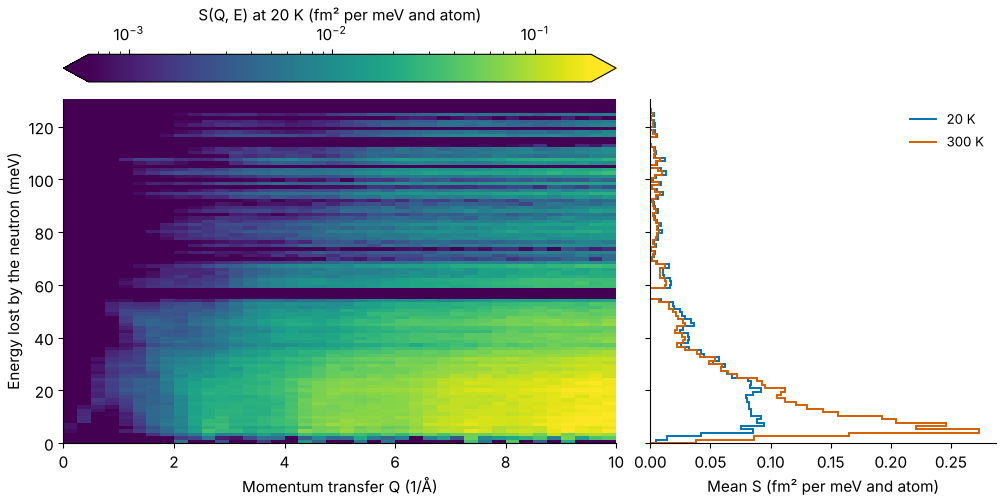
The coherent one-phonon scattering by a powder of ordering F3-1 at 20 K (left, on a logarithmic scale), and its mean over Q from 2 to 10 1/Å at two temperatures (right). The speckle comes from sampling 100 vectors in each shell of Q.

These are the peaks of the mean spectrum at 20 K. A peak is a bin, 1.30 meV wide, that stands over three combined standard errors above the dip between it and any higher one. The search starts after the first bin that lies wholly above 0.1 THz, and at most the ten highest are listed.

| Energy (meV) | THz | S (fm² per meV and atom) | Standard error of S over ten batches of directions |
| --- | --- | --- | --- |
| 4.6 | 1.10 | 0.0852 | ±0.0010 |
| 7.2 | 1.74 | 0.0946 | ±0.0012 |
| 20.2 | 4.89 | 0.0922 | ±0.0010 |
| 29.4 | 7.10 | 0.0623 | ±0.0007 |
| 32.0 | 7.73 | 0.0575 | ±0.0007 |
| 39.8 | 9.62 | 0.0323 | ±0.0005 |
| 45.0 | 10.88 | 0.0364 | ±0.0003 |
| 60.7 | 14.67 | 0.0170 | ±0.0002 |
| 67.2 | 16.25 | 0.0157 | ±0.0002 |
| 102.4 | 24.76 | 0.0129 | ±0.0002 |

## Ordering F3-2

The phonons are the learned potential's, from a supercell of 3180 atoms. In each of 40 shells of Q, 0.25 1/Å thick, 100 vectors were drawn at random. The table gives S(Q, E) in thousandths of fm² per meV and atom, averaged over ranges of Q in 1/Å. Empty rows are skipped. Below the optical modes the scattering comes from few of the vectors, and is the least sure. Warming fills the low modes, but its thermal factor also weakens every one-phonon line, so the warm spectrum can lie under the cold one at high energies.

| Energy (meV) | 20 K, Q 0 to 2 | 20 K, Q 2 to 4 | 20 K, Q 4 to 6 | 20 K, Q 6 to 8 | 20 K, Q 8 to 10 | 300 K, Q 2 to 10 |
| --- | --- | --- | --- | --- | --- | --- |
| 0.0 to 2.6 | 0.1 | 1.6 | 4.7 | 12.6 | 16.3 | 60.0 |
| 2.6 to 5.2 | 1.1 | 16.9 | 48.2 | 81.4 | 118.1 | 227.5 |
| 5.2 to 7.8 | 1.6 | 20.9 | 57.4 | 101.7 | 155.6 | 230.5 |
| 7.8 to 10.4 | 2.0 | 23.7 | 63.6 | 114.0 | 174.2 | 204.5 |
| 10.4 to 13.0 | 2.0 | 21.3 | 60.7 | 102.6 | 154.2 | 152.0 |
| 13.0 to 15.6 | 2.1 | 20.9 | 58.6 | 99.3 | 148.4 | 124.2 |
| 15.6 to 18.2 | 2.2 | 21.5 | 59.7 | 101.7 | 150.0 | 112.8 |
| 18.2 to 20.8 | 2.3 | 21.9 | 59.4 | 101.4 | 150.3 | 103.2 |
| 20.8 to 23.4 | 2.3 | 21.2 | 57.0 | 96.7 | 146.0 | 91.1 |
| 23.4 to 26.0 | 2.6 | 22.0 | 59.7 | 102.3 | 150.0 | 89.3 |
| 26.0 to 28.6 | 2.1 | 16.2 | 43.0 | 72.1 | 105.4 | 59.4 |
| 28.6 to 31.2 | 2.2 | 16.7 | 42.5 | 74.4 | 107.3 | 57.2 |
| 31.2 to 33.8 | 1.7 | 12.2 | 32.0 | 55.9 | 79.5 | 41.8 |
| 33.8 to 36.4 | 1.6 | 10.1 | 26.8 | 44.4 | 67.5 | 33.1 |
| 36.4 to 39.0 | 1.3 | 7.8 | 21.4 | 36.9 | 54.9 | 26.5 |
| 39.0 to 41.6 | 1.5 | 9.1 | 23.0 | 40.6 | 60.3 | 28.5 |
| 41.6 to 44.2 | 1.2 | 7.4 | 18.9 | 33.4 | 46.2 | 21.7 |
| 44.2 to 46.9 | 1.5 | 8.8 | 22.6 | 39.7 | 57.6 | 25.6 |
| 46.9 to 49.5 | 1.6 | 8.2 | 21.3 | 36.8 | 56.5 | 24.0 |
| 49.5 to 52.1 | 1.3 | 5.8 | 15.2 | 26.6 | 37.5 | 16.7 |
| 52.1 to 54.7 | 0.7 | 3.9 | 9.9 | 16.7 | 24.8 | 10.8 |
| 57.3 to 59.9 | 0.3 | 1.7 | 4.9 | 8.3 | 13.0 | 5.3 |
| 59.9 to 62.5 | 0.6 | 3.6 | 9.9 | 16.8 | 26.0 | 10.6 |
| 62.5 to 65.1 | 0.5 | 3.7 | 10.5 | 17.9 | 28.3 | 11.0 |
| 65.1 to 67.7 | 0.4 | 3.2 | 8.6 | 15.7 | 22.7 | 9.7 |
| 67.7 to 70.3 | 0.2 | 1.1 | 2.9 | 5.0 | 7.2 | 3.2 |
| 70.3 to 72.9 | 0.1 | 0.9 | 2.3 | 4.1 | 6.6 | 2.7 |
| 72.9 to 75.5 | 0.1 | 0.5 | 1.3 | 2.1 | 3.2 | 1.4 |
| 75.5 to 78.1 | 0.2 | 1.4 | 3.7 | 6.5 | 10.2 | 4.3 |
| 78.1 to 80.7 | 0.2 | 1.7 | 4.3 | 7.6 | 11.1 | 4.7 |
| 80.7 to 83.3 | 0.2 | 1.8 | 4.4 | 8.4 | 12.8 | 5.2 |
| 83.3 to 85.9 | 0.2 | 1.6 | 3.9 | 7.4 | 10.8 | 4.6 |
| 85.9 to 88.5 | 0.2 | 1.4 | 3.3 | 6.3 | 9.6 | 3.9 |
| 88.5 to 91.1 | 0.3 | 1.6 | 3.9 | 7.3 | 10.7 | 4.4 |
| 91.1 to 93.7 | 0.1 | 0.8 | 1.7 | 3.4 | 5.0 | 2.0 |
| 93.7 to 96.3 | 0.3 | 1.7 | 3.8 | 7.6 | 10.9 | 4.6 |
| 96.3 to 98.9 | 0.3 | 1.6 | 3.7 | 7.7 | 9.9 | 4.4 |
| 98.9 to 101.5 | 0.3 | 1.6 | 3.9 | 7.4 | 11.4 | 4.5 |
| 101.5 to 104.1 | 0.5 | 2.6 | 6.1 | 11.6 | 16.9 | 6.9 |
| 104.1 to 106.7 | 0.4 | 1.5 | 3.8 | 6.8 | 10.1 | 4.1 |
| 106.7 to 109.3 | 0.4 | 1.6 | 3.9 | 7.2 | 10.7 | 4.2 |
| 109.3 to 111.9 | 0.2 | 1.3 | 2.5 | 5.2 | 7.6 | 3.1 |
| 111.9 to 114.5 | 0.0 | 0.1 | 0.2 | 0.5 | 0.6 | 0.2 |
| 114.5 to 117.1 | 0.0 | 0.5 | 0.7 | 1.9 | 2.2 | 0.9 |
| 117.1 to 119.7 | 0.1 | 1.3 | 1.7 | 4.9 | 5.2 | 2.5 |
| 119.7 to 122.3 | 0.1 | 0.6 | 1.0 | 2.3 | 2.6 | 1.1 |
| 122.3 to 124.9 | 0.1 | 1.2 | 2.0 | 5.0 | 5.4 | 2.4 |
| 124.9 to 127.5 | 0.0 | 0.0 | 0.0 | 0.1 | 0.0 | 0.0 |

These are the peaks of the mean spectrum at 20 K. A peak is a bin, 1.30 meV wide, that stands over three combined standard errors above the dip between it and any higher one. The search starts after the first bin that lies wholly above 0.1 THz, and at most the ten highest are listed.

| Energy (meV) | THz | S (fm² per meV and atom) | Standard error of S over ten batches of directions |
| --- | --- | --- | --- |
| 4.6 | 1.10 | 0.0915 | ±0.0025 |
| 7.2 | 1.73 | 0.0952 | ±0.0007 |
| 15.0 | 3.62 | 0.0865 | ±0.0010 |
| 24.1 | 5.82 | 0.0867 | ±0.0008 |
| 39.7 | 9.60 | 0.0344 | ±0.0006 |
| 46.2 | 11.17 | 0.0357 | ±0.0004 |
| 48.8 | 11.80 | 0.0336 | ±0.0004 |
| 63.1 | 15.26 | 0.0189 | ±0.0002 |
| 67.0 | 16.21 | 0.0153 | ±0.0002 |
| 102.2 | 24.70 | 0.0099 | ±0.0002 |

## Limits

As a test, six supercells were drawn from the harmonic phonons' own distribution of displacements, with zero-point motion. This is the rms force that the harmonic constants miss in them, as a share of the whole, at the first of 100, 300 and 600 K where it passes 40%. The test's supercell is smaller than the phonons', and has harmonic constants of its own. A large share need not shift an element's mean frequency much.

| T (K) | All atoms of ordering F3-1 | O | Si | Ti | Ge | Zr | Ba | Pb |
| --- | --- | --- | --- | --- | --- | --- | --- | --- |
| 600 | 39% | 42% | 30% | 29% | 31% | 35% | 46% | 43% |

| T (K) | All atoms of ordering F3-2 | O | Si | Ti | Ge | Zr | Ba | Pb |
| --- | --- | --- | --- | --- | --- | --- | --- | --- |
| 600 | 38% | 41% | 30% | 30% | 28% | 31% | 44% | 40% |

The bars cover the sampling alone. Incoherent scattering, absorption, scattering by several phonons and the modes' widths are left out, as is which Q and E an instrument can reach. For Ba in ordering F3-1 46% of the rms force isn't harmonic at 600 K, so that element's motion is rough from there. For Ba in ordering F3-2 44% of the rms force isn't harmonic at 600 K, so that element's motion is rough from there. No separate long-range electric term is added to the phonons, so the splitting of longitudinal from transverse optical modes is missing at Γ and rough near it.
